# The electronic structure of Sr2CdSi6Pb3O18, state by state (part 2 of 3)

The nominal charges in Sr2CdSi6Pb3O18 are Sr +2, Cd +2, Si +4, Pb +2 and O -2. A search with a learned interatomic potential found its low states, of which a few were chosen to stand for the rest. The states were relaxed in DFT (VASP 6.6.1, r²SCAN+rVV10, PAW, a cutoff of 600 eV, no spin-orbit coupling and no U), keeping their symmetry. They were picked by the potential's energies, as the lowest states of the close polymorphs and of some unlike ones, with samples of the orderings, so some low states are left out. The relaxations used a coarser k-mesh than the final energies and bands. A structure is given by its space group, its conventional cell in Å and degrees, and one atom of each site, with its Wyckoff position and fractional coordinates. Wave vectors and meshes refer to the primitive cell that was calculated, which isn't always the one printed. An atom's neighbours are those within 1.2 times the distance of its nearest, with each distance scaled by the two atoms' covalent radii, and any within the sum of those radii.

F1-SQS, a special quasirandom structure of polymorph F1, has 60 atoms in the cell that was calculated.
Relaxed:
P1; a 8.440, b 9.714, c 10.892, α 71.8, β 89.9, γ 78.9
Sr 0.824 0.664 0.892
Sr 0.998 0.999 0.246
Sr 0.840 0.652 0.259
Sr 0.323 0.654 0.423
Cd 0.026 0.985 0.744
Cd 0.331 0.660 0.759
Si 0.487 0.700 0.027
Si 0.143 0.708 0.022
Si 0.249 0.979 0.010
Si 0.766 0.028 0.967
Si 0.006 0.283 0.473
Si 0.348 0.295 0.478
Si 0.985 0.711 0.545
Si 0.639 0.706 0.540
Si 0.747 0.985 0.513
Si 0.246 0.024 0.473
Si 0.523 0.299 0.956
Si 0.864 0.300 0.984
Pb 0.676 0.333 0.603
Pb 0.157 0.339 0.748
Pb 0.188 0.341 0.098
Pb 0.475 0.997 0.746
Pb 0.529 0.987 0.239
Pb 0.657 0.339 0.247
O 0.831 0.626 0.595
O 0.154 0.377 0.441
O 0.653 0.611 0.108
O 0.224 0.091 0.093
O 0.018 0.610 0.091
O 0.357 0.401 0.880
O 0.008 0.738 0.393
O 0.461 0.408 0.409
O 0.925 0.873 0.573
O 0.065 0.138 0.423
O 0.126 0.861 0.064
O 0.768 0.937 0.120
O 0.383 0.257 0.632
O 0.498 0.250 0.110
O 0.122 0.745 0.867
O 0.810 0.932 0.872
O 0.226 0.053 0.856
O 0.371 0.144 0.435
O 0.332 0.619 0.074
O 0.677 0.387 0.930
O 0.150 0.617 0.626
O 0.709 0.104 0.586
O 0.510 0.616 0.618
O 0.840 0.390 0.402
O 0.511 0.723 0.875
O 0.985 0.408 0.916
O 0.431 0.866 0.048
O 0.587 0.147 0.916
O 0.619 0.870 0.559
O 0.258 0.945 0.628
O 0.893 0.265 0.138
O 0.985 0.226 0.628
O 0.614 0.720 0.389
O 0.269 0.919 0.385
O 0.740 0.048 0.357
O 0.893 0.145 0.948
Sr has 6 or 8 O at 2.43–2.82 Å; Cd has 6 O at 2.23–2.65 Å; Si has 4 O at 1.59–1.69 Å; Pb has 4 to 7 O at 2.25–2.88 Å (uncounted ones from 2.71).
By those neighbours, the Sr polyhedra share corners and edges with one another and form chains; the Cd polyhedra share edges with one another and form isolated groups; the Si polyhedra share corners with one another and form isolated groups; the Pb polyhedra share corners and edges with one another and form sheets. All the bonds between cations and anions together form a three-dimensional network.
Volume 13.85 Å³/atom. Energy +19.6 meV/atom above DFT's lowest, where the learned potential had +21.8 above its own lowest of these.
On the final k-mesh, 3×3×3, the largest force is 0.016 eV/Å.
The gap is 3.89 eV, and direct.
The valence top lies at k = (0.000, 0.000, 0.000) in the calculated cell's axes, and is, by the weights at the k-mesh's own edge, 67% O p and 28% Pb s. Its inverse masses along x, y and z are 0.08, 0.12 and 0.17 per electron mass.
The conduction bottom lies at k = (0.000, 0.000, 0.000) in the calculated cell's axes, and is, by the weights at the k-mesh's own edge, 54% Pb p, 23% O p and 12% O s. Its inverse masses along x, y and z are 0.07, 0.56 and 0.95 per electron mass.
The relaxation and the bands in r²SCAN+rVV10 took 6382 s on 16 CPU cores (AMD EPYC).
In our DFT code, on that code's own k-mesh, r²SCAN without rVV10 gives a gap of 3.95 eV and the hybrid with 29.9% exact exchange 6.04 eV. That share is 1/ε∞, with ε∞ = 3.34 from r²SCAN's linear response for F1-1. Adding the shift gives 5.99 eV.

F2-1, one ordering of polymorph F2, has 30 atoms in the cell that was calculated.
Its relaxation, from the learned potential's structure, with the volume in Å³/atom, the pressure in GPa, the largest force in eV/Å and the energy in meV/atom above the last step's:
13.799 +1.24 0.332 +1.28
14.077 -0.11 0.318 +2.18
13.812 +0.10 0.055 +0.05
13.825 -0.01 0.018 0.00
Relaxed:
P1; a 6.893, b 6.916, c 9.613, α 82.4, β 69.4, γ 75.5
Sr 0.943 0.244 0.908
Sr 0.433 0.744 0.915
Cd 0.283 0.946 0.582
Si 0.577 0.840 0.215
Si 0.940 0.763 0.933
Si 0.710 0.063 0.627
Si 0.932 0.505 0.205
Si 0.458 0.257 0.910
Si 0.367 0.404 0.629
Pb 0.457 0.387 0.268
Pb 0.944 0.611 0.575
Pb 0.097 0.054 0.260
O 0.428 0.020 0.321
O 0.423 0.731 0.175
O 0.842 0.333 0.165
O 0.057 0.615 0.047
O 0.107 0.891 0.833
O 0.741 0.915 0.054
O 0.577 0.893 0.651
O 0.958 0.973 0.539
O 0.302 0.618 0.548
O 0.083 0.400 0.301
O 0.736 0.684 0.295
O 0.608 0.270 0.544
O 0.292 0.118 0.987
O 0.685 0.134 0.792
O 0.853 0.637 0.846
O 0.190 0.278 0.645
O 0.371 0.435 0.796
O 0.529 0.370 0.012
Sr has 8 O at 2.44–2.91 Å; Cd has 6 O at 2.27–2.39 Å; Si has 4 O at 1.59–1.68 Å; Pb has 5 or 6 O at 2.35–2.72 Å.
By those neighbours, the Sr polyhedra share edges with one another and form chains; no two Cd share an anion; the Si polyhedra share corners with one another and form isolated groups; the Pb polyhedra share corners and edges with one another and form sheets. All the bonds between cations and anions together form a three-dimensional network.

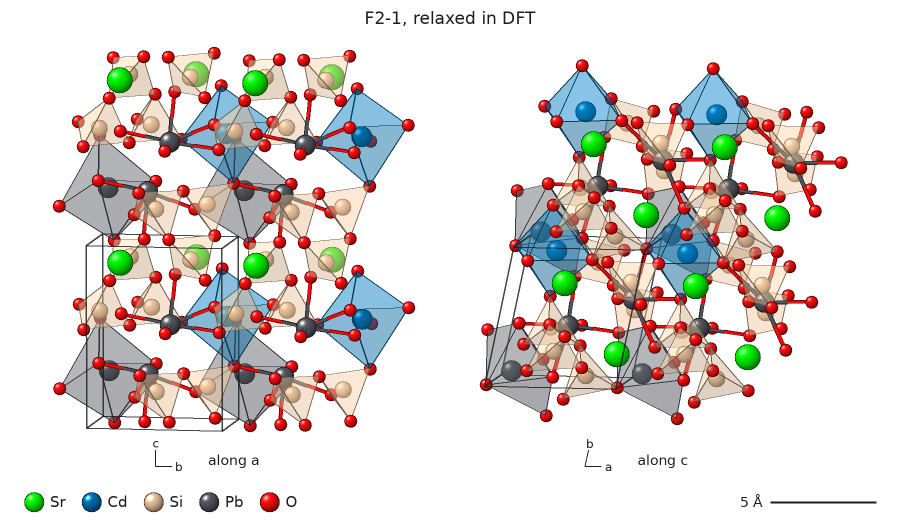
F2-1, relaxed in DFT, seen along a (left) and along c (right), with its conventional cell outlined. Polyhedra are drawn round Cd, Si and Pb where four to nine neighbours enclose it, and the bonds of Sr are left out.

Volume 13.83 Å³/atom. Energy +3.5 meV/atom above DFT's lowest, where the learned potential had +3.0 above its own lowest of these.
On the final k-mesh, 4×4×3, the largest force is 0.021 eV/Å.
The gap is 3.72 eV, and direct.
The valence top lies at V, and is, by the weights at the k-mesh's own edge, 65% O p and 28% Pb s. Its inverse masses along x, y and z are -0.01, 0.22 and 0.29 per electron mass.
The conduction bottom lies at V, and is, by the weights at the k-mesh's own edge, 54% Pb p, 22% O p, 10% O s and 4% Pb s. Its inverse masses along x, y and z are 0.16, 1.24 and 0.76 per electron mass.
The relaxation and the bands in r²SCAN+rVV10 took 1514 s on 16 CPU cores (AMD EPYC).
In our DFT code, on that code's own k-mesh, r²SCAN without rVV10 gives a gap of 3.90 eV and the hybrid with 29.9% exact exchange 5.98 eV. That share is 1/ε∞, with ε∞ = 3.34 from r²SCAN's linear response for F1-1, since this one's own ε∞ wasn't calculated. Adding the shift gives 5.80 eV.
The bands nearest the valence top, in eV from it:
Γ: -1.42 -1.37 -1.30 -1.14 -1.05 -0.89 -0.76 -0.10 4.28 4.83 4.91 5.57 5.70 5.82 6.29 6.42
X: -1.41 -1.32 -1.19 -1.09 -1.02 -0.95 -0.69 -0.04 4.30 4.58 4.91 5.55 5.74 5.83 6.21 6.49
Y: -1.32 -1.27 -1.23 -1.11 -0.97 -0.78 -0.60 -0.05 3.87 4.47 5.13 5.30 5.63 5.72 5.93 6.38
Z: -1.38 -1.26 -1.15 -1.11 -1.05 -0.74 -0.56 -0.04 4.20 4.41 4.84 5.28 5.33 5.82 5.96 6.52
R: -1.38 -1.18 -1.14 -1.04 -0.87 -0.77 -0.73 -0.02 3.78 4.13 4.67 5.27 5.80 5.90 6.13 6.21
T: -1.38 -1.21 -1.14 -1.02 -0.94 -0.77 -0.64 -0.01 3.77 4.28 4.67 5.30 5.66 5.94 6.05 6.31
U: -1.35 -1.27 -1.18 -1.12 -1.04 -0.79 -0.59 -0.02 4.11 4.31 5.02 5.19 5.41 5.87 6.14 6.38
V: -1.37 -1.25 -1.19 -1.10 -0.94 -0.77 -0.55 0.01 3.72 4.30 5.10 5.33 5.62 5.89 6.25 6.41
0.5 of the way from Γ to X: -1.45 -1.35 -1.19 -1.13 -1.03 -0.94 -0.72 -0.07 4.29 4.70 4.91 5.59 5.71 5.81 6.22 6.46
0.5 of the way from Y to Γ: -1.34 -1.33 -1.18 -1.09 -1.02 -0.90 -0.69 -0.08 4.07 4.65 5.10 5.37 5.58 5.78 6.10 6.46
0.5 of the way from Γ to Z: -1.41 -1.31 -1.18 -1.14 -1.00 -0.89 -0.67 -0.07 4.26 4.59 4.97 5.33 5.53 5.83 6.01 6.54
0.5 of the way from R to Γ: -1.36 -1.30 -1.15 -1.06 -1.01 -0.91 -0.74 -0.05 4.00 4.43 4.97 5.33 5.69 5.78 6.17 6.32
0.5 of the way from Γ to T: -1.36 -1.28 -1.18 -1.06 -1.00 -0.90 -0.71 -0.06 4.03 4.53 4.94 5.41 5.58 5.78 6.00 6.40
0.5 of the way from U to Γ: -1.39 -1.32 -1.17 -1.13 -1.01 -0.91 -0.69 -0.06 4.18 4.54 5.07 5.39 5.46 5.85 6.15 6.42
0.5 of the way from Γ to V: -1.37 -1.31 -1.19 -1.08 -0.97 -0.91 -0.67 -0.05 4.01 4.57 5.12 5.36 5.51 5.81 6.28 6.45
The density of states per eV and atom, smeared by 0.1 eV, against the energy in eV from the valence top. An orbital's share counts only what lies in the atoms' spheres. Energies with no states are left out. Columns: total, O p, Si s, Si p, Sr d, Cd d, Pb s, Pb p.
-8.0: 0.60 0.29 0.12 0.03 0.00 0.01 0.01 0.00
-7.8: 0.10 0.05 0.02 0.01 0.00 0.00 0.00 0.00
-7.6: 0.01 0.00 0.00 0.00 0.00 0.00 0.00 0.00
-7.4: 0.14 0.03 0.00 0.00 0.00 0.01 0.05 0.00
-7.2: 0.35 0.08 0.01 0.01 0.00 0.03 0.13 0.00
-7.0: 0.22 0.05 0.00 0.01 0.00 0.02 0.07 0.00
-6.8: 0.28 0.08 0.01 0.01 0.00 0.05 0.07 0.00
-6.6: 0.46 0.10 0.01 0.02 0.00 0.24 0.03 0.00
-6.4: 0.58 0.15 0.00 0.04 0.00 0.28 0.02 0.00
-6.2: 0.97 0.25 0.01 0.06 0.00 0.50 0.03 0.00
-6.0: 0.34 0.09 0.00 0.02 0.00 0.17 0.01 0.00
-5.8: 0.31 0.14 0.01 0.02 0.00 0.03 0.01 0.00
-5.6: 0.33 0.15 0.02 0.02 0.00 0.02 0.01 0.00
-5.4: 0.14 0.07 0.01 0.01 0.00 0.01 0.00 0.00
-5.2: 0.28 0.14 0.01 0.02 0.00 0.02 0.00 0.00
-5.0: 0.34 0.17 0.01 0.03 0.00 0.01 0.00 0.00
-4.8: 0.41 0.22 0.01 0.03 0.00 0.01 0.00 0.01
-4.6: 0.59 0.32 0.01 0.05 0.00 0.01 0.00 0.01
-4.4: 0.67 0.37 0.01 0.05 0.00 0.01 0.01 0.01
-4.2: 0.67 0.38 0.01 0.05 0.00 0.02 0.01 0.01
-4.0: 0.55 0.32 0.01 0.04 0.00 0.01 0.00 0.00
-3.8: 0.40 0.23 0.00 0.02 0.00 0.01 0.00 0.00
-3.6: 0.45 0.26 0.00 0.02 0.00 0.01 0.00 0.01
-3.4: 0.49 0.29 0.00 0.02 0.00 0.01 0.00 0.01
-3.2: 0.59 0.36 0.00 0.02 0.00 0.01 0.00 0.01
-3.0: 0.74 0.47 0.00 0.02 0.00 0.01 0.00 0.02
-2.8: 0.70 0.45 0.00 0.02 0.00 0.01 0.00 0.01
-2.6: 0.67 0.44 0.00 0.02 0.00 0.01 0.00 0.01
-2.4: 0.70 0.46 0.00 0.01 0.00 0.01 0.00 0.01
-2.2: 0.83 0.56 0.00 0.01 0.01 0.01 0.01 0.01
-2.0: 0.96 0.65 0.00 0.01 0.01 0.01 0.01 0.01
-1.8: 0.98 0.67 0.00 0.01 0.01 0.01 0.01 0.01
-1.6: 1.03 0.71 0.00 0.01 0.01 0.01 0.01 0.01
-1.4: 0.87 0.60 0.00 0.00 0.01 0.01 0.01 0.01
-1.2: 0.74 0.51 0.00 0.00 0.00 0.01 0.02 0.00
-1.0: 0.56 0.38 0.00 0.00 0.00 0.02 0.02 0.00
-0.8: 0.37 0.24 0.00 0.00 0.00 0.01 0.04 0.00
-0.6: 0.25 0.15 0.00 0.00 0.00 0.00 0.04 0.00
-0.4: 0.03 0.02 0.00 0.00 0.00 0.00 0.00 0.00
-0.2: 0.07 0.04 0.00 0.00 0.00 0.00 0.02 0.00
0.0: 0.25 0.13 0.00 0.00 0.00 0.00 0.06 0.00
0.2: 0.02 0.01 0.00 0.00 0.00 0.00 0.00 0.00
3.6: 0.01 0.00 0.00 0.00 0.00 0.00 0.00 0.00
3.8: 0.09 0.01 0.00 0.00 0.00 0.00 0.00 0.02
4.0: 0.15 0.02 0.00 0.00 0.00 0.00 0.00 0.04
4.2: 0.14 0.02 0.00 0.00 0.00 0.00 0.00 0.03
4.4: 0.16 0.02 0.00 0.00 0.00 0.00 0.00 0.04
4.6: 0.14 0.02 0.00 0.00 0.00 0.00 0.00 0.03
4.8: 0.15 0.02 0.00 0.00 0.00 0.00 0.00 0.04
5.0: 0.16 0.02 0.00 0.00 0.00 0.00 0.00 0.04
5.2: 0.17 0.02 0.00 0.00 0.00 0.00 0.00 0.05
5.4: 0.20 0.03 0.00 0.00 0.00 0.00 0.00 0.05
5.6: 0.24 0.03 0.00 0.00 0.00 0.00 0.01 0.07
5.8: 0.32 0.05 0.00 0.00 0.01 0.00 0.01 0.08
6.0: 0.25 0.04 0.00 0.00 0.00 0.00 0.00 0.07
6.2: 0.17 0.02 0.00 0.00 0.00 0.00 0.00 0.05
6.4: 0.23 0.03 0.00 0.00 0.00 0.00 0.00 0.07
6.6: 0.17 0.02 0.00 0.00 0.00 0.00 0.00 0.05
6.8: 0.19 0.03 0.00 0.00 0.01 0.00 0.00 0.05
7.0: 0.09 0.01 0.00 0.00 0.00 0.00 0.00 0.02
7.2: 0.24 0.03 0.00 0.00 0.02 0.00 0.00 0.05
7.4: 0.33 0.04 0.00 0.01 0.05 0.00 0.00 0.05
7.6: 0.33 0.04 0.00 0.01 0.08 0.00 0.00 0.03
7.8: 0.36 0.04 0.01 0.01 0.09 0.00 0.00 0.02
8.0: 0.43 0.05 0.01 0.01 0.09 0.00 0.00 0.02
8.2: 0.48 0.06 0.01 0.02 0.10 0.00 0.00 0.02
8.4: 0.46 0.05 0.01 0.02 0.11 0.00 0.00 0.02
8.6: 0.47 0.05 0.01 0.02 0.12 0.00 0.00 0.02
8.8: 0.54 0.06 0.01 0.02 0.12 0.00 0.00 0.03
9.0: 0.43 0.05 0.01 0.02 0.08 0.00 0.00 0.02
9.2: 0.48 0.06 0.01 0.03 0.10 0.00 0.00 0.02
9.4: 0.54 0.07 0.01 0.03 0.12 0.00 0.00 0.02
9.6: 0.53 0.07 0.01 0.03 0.12 0.00 0.00 0.02
9.8: 0.50 0.06 0.01 0.03 0.12 0.00 0.00 0.02
10.0: 0.50 0.06 0.01 0.03 0.12 0.00 0.00 0.01
10.2: 0.43 0.06 0.01 0.02 0.09 0.00 0.00 0.01
10.4: 0.47 0.06 0.01 0.03 0.08 0.00 0.00 0.01

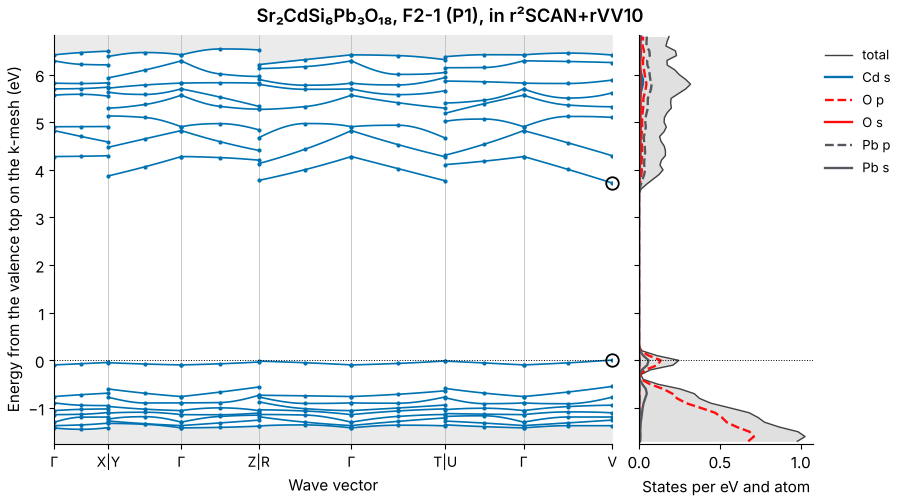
Bands and density of states of F2-1, in its cell of 30 atoms. The gap is 3.72 eV and direct. The valence top lies at V with most weight on O p, and the conduction bottom at V with most on Pb p. Dots are calculated levels and lines join them in order of energy; only 16 bands round the valence top were kept, and any others lie in the grey areas. Rings mark the band edges.

F2-21, an ordering of polymorph F2, has 60 atoms in the cell that was calculated.
Relaxed:
P1; a 8.406, b 9.688, c 10.921, α 105.6, β 90.2, γ 103.3
Sr 0.009 0.728 0.440
Sr 0.346 0.082 0.592
Sr 0.846 0.079 0.092
Sr 0.348 0.076 0.092
Cd 0.686 0.403 0.587
Cd 0.513 0.750 0.937
Si 0.845 0.790 0.739
Si 0.094 0.069 0.858
Si 0.342 0.368 0.380
Si 0.193 0.794 0.742
Si 0.097 0.089 0.359
Si 0.996 0.366 0.367
Si 0.345 0.788 0.222
Si 0.594 0.062 0.349
Si 0.850 0.377 0.861
Si 0.685 0.782 0.224
Si 0.601 0.103 0.860
Si 0.514 0.384 0.860
Pb 0.194 0.433 0.749
Pb 0.002 0.735 0.086
Pb 0.848 0.080 0.597
Pb 0.676 0.417 0.254
Pb 0.511 0.739 0.600
Pb 0.200 0.427 0.101
O 0.169 0.700 0.251
O 0.820 0.813 0.600
O 0.232 0.823 0.606
O 0.713 0.944 0.332
O 0.617 0.158 0.494
O 0.908 0.953 0.846
O 0.864 0.350 0.709
O 0.026 0.468 0.932
O 0.872 0.460 0.442
O 0.808 0.689 0.254
O 0.998 0.708 0.742
O 0.190 0.452 0.415
O 0.081 0.007 0.209
O 0.278 0.208 0.412
O 0.119 0.149 0.746
O 0.962 0.347 0.217
O 0.970 0.202 0.391
O 0.069 0.990 0.456
O 0.670 0.698 0.767
O 0.328 0.812 0.082
O 0.719 0.814 0.087
O 0.217 0.954 0.851
O 0.120 0.170 0.002
O 0.406 0.950 0.329
O 0.367 0.332 0.229
O 0.515 0.464 0.456
O 0.394 0.487 0.926
O 0.314 0.699 0.775
O 0.490 0.700 0.230
O 0.707 0.465 0.911
O 0.573 0.013 0.711
O 0.789 0.216 0.893
O 0.618 0.149 0.242
O 0.480 0.346 0.708
O 0.481 0.224 0.899
O 0.577 0.007 0.959
Sr has 6 or 8 O at 2.43–2.95 Å; Cd has 5 or 6 O at 2.23–2.47 Å; Si has 4 O at 1.59–1.69 Å; Pb has 6 or 8 O at 2.36–2.94 Å.
By those neighbours, the Sr polyhedra share edges with one another and form isolated groups and chains; no two Cd share an anion; the Si polyhedra share corners with one another and form isolated groups; the Pb polyhedra share corners and edges with one another and form a three-dimensional network. All the bonds between cations and anions together form a three-dimensional network.
Volume 13.86 Å³/atom. Energy +8.4 meV/atom above DFT's lowest, where the learned potential had +8.9 above its own lowest of these.
On the final k-mesh, 3×3×2, the largest force is 0.027 eV/Å.
The gap is 3.86 eV, and the smallest direct one 3.87 eV.
The valence top lies at k = (0.000, 0.000, 0.000) in the calculated cell's axes, and is, by the weights at the k-mesh's own edge, 66% O p and 29% Pb s. Its inverse masses along x, y and z are 0.00, 0.10 and 0.24 per electron mass.
The conduction bottom lies at k = (-0.333, 0.333, 0.500) in the calculated cell's axes, and is, by the weights at the k-mesh's own edge, 45% Pb p, 21% O p, 13% O s, 9% Cd s and 3% Si p. Its inverse masses along x, y and z are 0.50, 0.26 and 0.83 per electron mass.
The relaxation and the bands in r²SCAN+rVV10 took 15841 s on 16 CPU cores (AMD EPYC).
In our DFT code, on that code's own k-mesh, r²SCAN without rVV10 gives a gap of 3.86 eV and the hybrid with 29.9% exact exchange 5.96 eV. That share is 1/ε∞, with ε∞ = 3.34 from r²SCAN's linear response for F1-1, since this one's own ε∞ wasn't calculated. Adding the shift gives 5.96 eV.

F2-3, an ordering of polymorph F2, has 60 atoms in the cell that was calculated.
Its relaxation, from the learned potential's structure, with the volume in Å³/atom, the pressure in GPa, the largest force in eV/Å and the energy in meV/atom above the last step's:
13.911 +1.21 0.300 +1.34
13.634 +2.54 0.311 +2.37
13.898 +0.04 0.057 +0.06
13.891 -0.03 0.048 +0.03
13.891 -0.02 0.020 0.00
Relaxed:
P1; a 8.412, b 9.730, c 10.917, α 106.4, β 90.2, γ 102.9
Sr 0.346 0.081 0.590
Sr 0.847 0.078 0.590
Sr 0.849 0.083 0.093
Sr 0.345 0.080 0.092
Cd 0.015 0.751 0.430
Cd 0.183 0.404 0.097
Si 0.847 0.791 0.714
Si 0.093 0.063 0.848
Si 0.349 0.376 0.365
Si 0.186 0.784 0.717
Si 0.101 0.104 0.359
Si 0.011 0.385 0.365
Si 0.348 0.791 0.232
Si 0.593 0.070 0.355
Si 0.839 0.365 0.886
Si 0.696 0.795 0.235
Si 0.598 0.085 0.859
Si 0.492 0.361 0.877
Pb 0.179 0.417 0.766
Pb 0.012 0.736 0.092
Pb 0.698 0.426 0.608
Pb 0.515 0.732 0.933
Pb 0.691 0.433 0.253
Pb 0.500 0.735 0.577
O 0.175 0.695 0.258
O 0.832 0.816 0.575
O 0.219 0.819 0.582
O 0.718 0.955 0.345
O 0.619 0.170 0.500
O 0.906 0.952 0.825
O 0.865 0.332 0.735
O 0.009 0.463 0.965
O 0.892 0.489 0.431
O 0.817 0.699 0.266
O 0.992 0.702 0.723
O 0.204 0.465 0.413
O 0.079 0.018 0.209
O 0.288 0.217 0.399
O 0.119 0.151 0.742
O 0.975 0.346 0.212
O 0.980 0.225 0.401
O 0.076 0.007 0.456
O 0.671 0.703 0.740
O 0.323 0.819 0.095
O 0.736 0.825 0.100
O 0.214 0.944 0.831
O 0.116 0.156 0.995
O 0.409 0.953 0.342
O 0.364 0.344 0.213
O 0.523 0.469 0.439
O 0.360 0.445 0.951
O 0.311 0.690 0.742
O 0.502 0.710 0.234
O 0.685 0.448 0.926
O 0.582 0.009 0.708
O 0.778 0.204 0.915
O 0.615 0.148 0.243
O 0.461 0.343 0.726
O 0.470 0.198 0.900
O 0.570 0.984 0.954
Sr has 8 O at 2.48–2.94 Å; Cd has 5 or 6 O at 2.22–2.53 Å; Si has 4 O at 1.59–1.69 Å; Pb has 5 or 6 O at 2.33–2.73 Å.
By those neighbours, the Sr polyhedra share edges with one another and form chains; no two Cd share an anion; the Si polyhedra share corners with one another and form isolated groups; the Pb polyhedra share corners and edges with one another and form sheets. All the bonds between cations and anions together form a three-dimensional network.

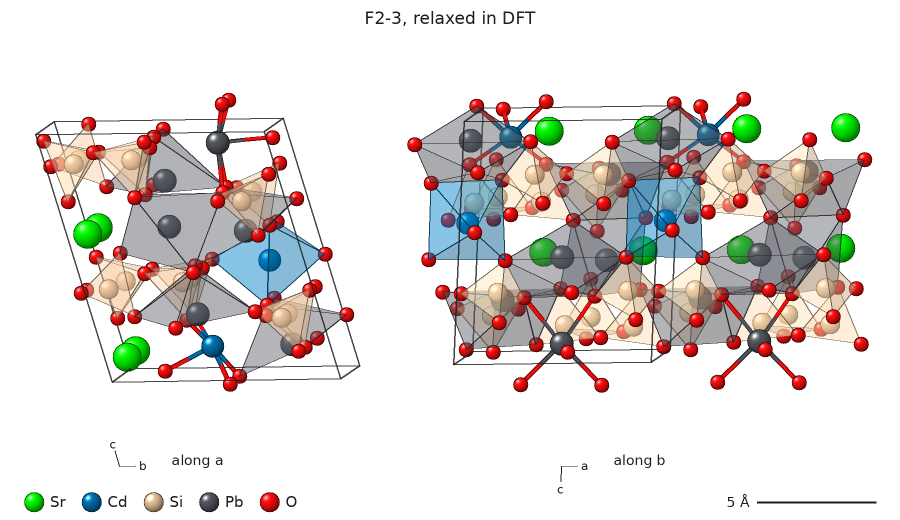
F2-3, relaxed in DFT, seen along a (left) and along b (right), with its conventional cell outlined. Polyhedra are drawn round Cd, Si and Pb where four to nine neighbours enclose it, and the bonds of Sr are left out.

Volume 13.89 Å³/atom. Energy +5.6 meV/atom above DFT's lowest, where the learned potential had +5.3 above its own lowest of these.
On the final k-mesh, 3×3×3, the largest force is 0.018 eV/Å.
The gap is 3.82 eV, and the smallest direct one 3.85 eV.
The valence top lies at k = (0.333, 0.000, 0.000) in the calculated cell's axes, and is, by the weights at the k-mesh's own edge, 67% O p and 28% Pb s. Its inverse masses along x, y and z are 0.13, 0.24 and 0.41 per electron mass.
The conduction bottom lies at k = (0.333, -0.333, 0.333) in the calculated cell's axes, and is, by the weights at the k-mesh's own edge, 49% Pb p, 20% O p, 12% O s, 6% Cd s and 3% Si p. Its inverse masses along x, y and z are 0.38, 0.27 and 0.86 per electron mass.
The relaxation and the bands in r²SCAN+rVV10 took 8242 s on 16 CPU cores (AMD EPYC).
In our DFT code, on that code's own k-mesh, r²SCAN without rVV10 gives a gap of 3.84 eV and the hybrid with 29.9% exact exchange 5.94 eV. That share is 1/ε∞, with ε∞ = 3.34 from r²SCAN's linear response for F1-1, since this one's own ε∞ wasn't calculated. Adding the shift gives 5.93 eV.
The density of states per eV and atom, smeared by 0.1 eV, against the energy in eV from the valence top. An orbital's share counts only what lies in the atoms' spheres. Energies with no states are left out. Columns: total, O p, Si s, Si p, Sr d, Cd d, Pb s, Pb p.
-8.0: 0.47 0.23 0.09 0.03 0.00 0.01 0.01 0.00
-7.8: 0.08 0.04 0.02 0.00 0.00 0.00 0.00 0.00
-7.6: 0.05 0.01 0.00 0.00 0.00 0.00 0.02 0.00
-7.4: 0.20 0.04 0.00 0.00 0.00 0.01 0.08 0.00
-7.2: 0.33 0.07 0.01 0.01 0.00 0.03 0.11 0.00
-7.0: 0.26 0.06 0.01 0.01 0.00 0.03 0.08 0.00
-6.8: 0.36 0.09 0.01 0.02 0.00 0.14 0.05 0.00
-6.6: 0.49 0.11 0.01 0.02 0.00 0.25 0.03 0.00
-6.4: 0.80 0.19 0.00 0.05 0.00 0.43 0.02 0.00
-6.2: 0.68 0.19 0.00 0.05 0.00 0.33 0.02 0.00
-6.0: 0.21 0.08 0.00 0.02 0.00 0.05 0.01 0.00
-5.8: 0.36 0.16 0.02 0.02 0.00 0.02 0.01 0.00
-5.6: 0.24 0.10 0.01 0.01 0.00 0.02 0.00 0.00
-5.4: 0.14 0.07 0.01 0.01 0.00 0.01 0.00 0.00
-5.2: 0.37 0.18 0.01 0.03 0.00 0.02 0.00 0.00
-5.0: 0.36 0.19 0.01 0.03 0.00 0.01 0.00 0.00
-4.8: 0.47 0.25 0.01 0.04 0.00 0.01 0.00 0.01
-4.6: 0.56 0.31 0.01 0.04 0.00 0.01 0.00 0.01
-4.4: 0.70 0.39 0.01 0.05 0.00 0.02 0.00 0.01
-4.2: 0.65 0.36 0.01 0.05 0.00 0.02 0.01 0.01
-4.0: 0.53 0.30 0.01 0.04 0.00 0.02 0.00 0.01
-3.8: 0.44 0.25 0.00 0.03 0.00 0.01 0.00 0.01
-3.6: 0.46 0.27 0.00 0.02 0.00 0.01 0.00 0.01
-3.4: 0.52 0.31 0.00 0.02 0.00 0.01 0.00 0.01
-3.2: 0.63 0.39 0.00 0.02 0.00 0.01 0.00 0.01
-3.0: 0.73 0.47 0.00 0.02 0.00 0.01 0.00 0.01
-2.8: 0.70 0.46 0.00 0.02 0.00 0.01 0.01 0.01
-2.6: 0.67 0.45 0.00 0.01 0.00 0.01 0.00 0.01
-2.4: 0.78 0.52 0.00 0.01 0.00 0.01 0.01 0.01
-2.2: 0.89 0.60 0.00 0.01 0.01 0.01 0.01 0.01
-2.0: 0.92 0.63 0.00 0.01 0.01 0.01 0.01 0.01
-1.8: 1.00 0.69 0.00 0.01 0.01 0.01 0.01 0.01
-1.6: 0.96 0.66 0.00 0.01 0.01 0.01 0.01 0.01
-1.4: 0.79 0.55 0.00 0.00 0.01 0.01 0.01 0.00
-1.2: 0.61 0.42 0.00 0.00 0.00 0.01 0.01 0.00
-1.0: 0.50 0.34 0.00 0.00 0.00 0.02 0.03 0.00
-0.8: 0.44 0.27 0.00 0.00 0.00 0.01 0.05 0.00
-0.6: 0.18 0.11 0.00 0.00 0.00 0.01 0.03 0.00
-0.4: 0.04 0.02 0.00 0.00 0.00 0.00 0.01 0.00
-0.2: 0.17 0.10 0.00 0.00 0.00 0.00 0.04 0.00
0.0: 0.12 0.07 0.00 0.00 0.00 0.00 0.03 0.00
0.2: 0.01 0.00 0.00 0.00 0.00 0.00 0.00 0.00
3.8: 0.09 0.01 0.00 0.00 0.00 0.00 0.00 0.02
4.0: 0.20 0.02 0.00 0.00 0.00 0.00 0.00 0.05
4.2: 0.11 0.01 0.00 0.00 0.00 0.00 0.00 0.03
4.4: 0.21 0.02 0.00 0.00 0.00 0.00 0.00 0.05
4.6: 0.16 0.02 0.00 0.00 0.00 0.00 0.00 0.04
4.8: 0.18 0.02 0.00 0.00 0.00 0.00 0.00 0.05
5.0: 0.21 0.03 0.00 0.00 0.00 0.00 0.00 0.06
5.2: 0.18 0.02 0.00 0.00 0.00 0.00 0.00 0.05
5.4: 0.23 0.03 0.00 0.00 0.00 0.00 0.00 0.06
5.6: 0.24 0.03 0.00 0.00 0.00 0.00 0.00 0.06
5.8: 0.22 0.03 0.00 0.00 0.00 0.00 0.00 0.06
6.0: 0.26 0.04 0.00 0.00 0.00 0.00 0.00 0.08
6.2: 0.25 0.04 0.00 0.00 0.00 0.00 0.00 0.07
6.4: 0.22 0.03 0.00 0.00 0.00 0.00 0.00 0.06
6.6: 0.19 0.03 0.00 0.00 0.01 0.00 0.00 0.05
6.8: 0.14 0.02 0.00 0.00 0.00 0.00 0.00 0.04
7.0: 0.15 0.02 0.00 0.00 0.01 0.00 0.00 0.04
7.2: 0.22 0.03 0.00 0.00 0.03 0.00 0.00 0.04
7.4: 0.26 0.03 0.00 0.01 0.06 0.00 0.00 0.02
7.6: 0.35 0.04 0.00 0.01 0.08 0.00 0.00 0.02
7.8: 0.39 0.05 0.01 0.01 0.09 0.00 0.00 0.02
8.0: 0.43 0.05 0.01 0.01 0.09 0.00 0.00 0.02
8.2: 0.48 0.05 0.01 0.02 0.11 0.00 0.00 0.02
8.4: 0.50 0.05 0.01 0.02 0.12 0.00 0.00 0.02
8.6: 0.47 0.05 0.01 0.02 0.12 0.00 0.00 0.02
8.8: 0.47 0.05 0.01 0.02 0.10 0.00 0.00 0.02
9.0: 0.47 0.06 0.01 0.02 0.09 0.00 0.00 0.02
9.2: 0.48 0.06 0.01 0.03 0.09 0.00 0.00 0.02
9.4: 0.54 0.07 0.01 0.03 0.11 0.00 0.00 0.02
9.6: 0.53 0.06 0.01 0.03 0.12 0.00 0.00 0.02
9.8: 0.51 0.06 0.01 0.03 0.12 0.00 0.00 0.02
10.0: 0.43 0.06 0.01 0.02 0.10 0.00 0.00 0.01
10.2: 0.42 0.06 0.01 0.02 0.09 0.00 0.00 0.01

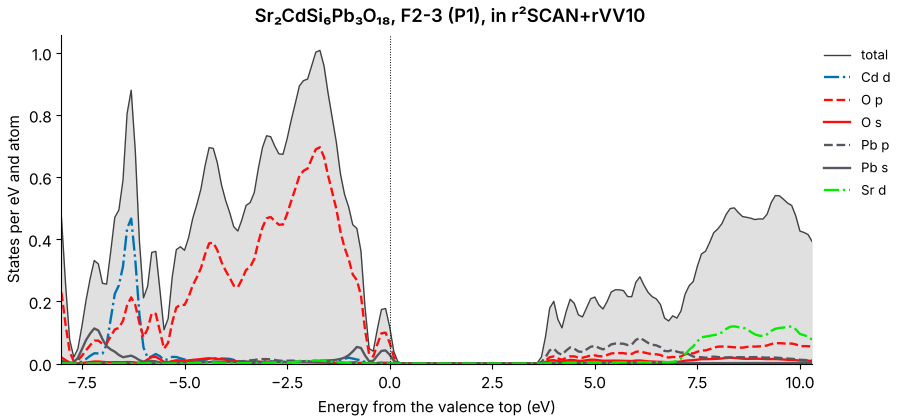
Density of states of F2-3, smeared by 0.1 eV. The gap on the k-mesh is 3.82 eV. The valence top has most weight on O p, and the conduction bottom on Pb p. No bands along a path were calculated for this cell of 60 atoms.

F2-81, an ordering of polymorph F2, has 60 atoms in the cell that was calculated.
Relaxed:
P1; a 8.420, b 9.709, c 10.920, α 106.8, β 90.1, γ 102.5
Sr 0.345 0.079 0.590
Sr 0.010 0.732 0.089
Sr 0.848 0.076 0.589
Sr 0.848 0.085 0.094
Cd 0.020 0.748 0.428
Cd 0.181 0.416 0.103
Si 0.851 0.792 0.715
Si 0.094 0.066 0.849
Si 0.345 0.378 0.370
Si 0.189 0.785 0.718
Si 0.102 0.104 0.360
Si 0.008 0.384 0.368
Si 0.349 0.785 0.229
Si 0.592 0.066 0.354
Si 0.836 0.367 0.886
Si 0.701 0.792 0.233
Si 0.599 0.086 0.860
Si 0.488 0.362 0.876
Pb 0.177 0.418 0.766
Pb 0.694 0.424 0.608
Pb 0.516 0.734 0.934
Pb 0.690 0.434 0.256
Pb 0.505 0.737 0.579
Pb 0.339 0.085 0.099
O 0.184 0.684 0.258
O 0.838 0.816 0.577
O 0.220 0.817 0.582
O 0.719 0.953 0.343
O 0.616 0.165 0.501
O 0.909 0.953 0.827
O 0.863 0.331 0.735
O 0.002 0.470 0.967
O 0.887 0.489 0.434
O 0.818 0.695 0.268
O 0.996 0.703 0.728
O 0.200 0.465 0.420
O 0.079 0.019 0.209
O 0.287 0.217 0.401
O 0.118 0.152 0.742
O 0.974 0.348 0.215
O 0.979 0.224 0.403
O 0.077 0.004 0.454
O 0.675 0.704 0.741
O 0.315 0.811 0.091
O 0.750 0.822 0.098
O 0.215 0.947 0.829
O 0.116 0.163 0.996
O 0.410 0.949 0.338
O 0.358 0.348 0.217
O 0.519 0.470 0.442
O 0.354 0.445 0.951
O 0.316 0.693 0.744
O 0.507 0.707 0.225
O 0.681 0.450 0.924
O 0.585 0.009 0.708
O 0.777 0.208 0.917
O 0.618 0.149 0.246
O 0.456 0.345 0.725
O 0.470 0.198 0.896
O 0.575 0.984 0.953
Sr has 6 or 8 O at 2.48–2.92 Å; Cd has 6 O at 2.23–2.67 Å; Si has 4 O at 1.59–1.69 Å; Pb has 5 to 8 O at 2.32–2.94 Å (uncounted ones from 2.90).
By those neighbours, the Sr polyhedra share edges with one another and form isolated groups and chains; the Cd polyhedra share corners with one another and form isolated groups; the Si polyhedra share corners with one another and form isolated groups; the Pb polyhedra share corners and edges with one another and form sheets. All the bonds between cations and anions together form a three-dimensional network.
Volume 13.87 Å³/atom. Energy +12.2 meV/atom above DFT's lowest, where the learned potential had +13.1 above its own lowest of these.
On the final k-mesh, 3×3×3, the largest force is 0.024 eV/Å.
The gap is 3.85 eV, and the smallest direct one 3.90 eV.
The valence top lies at k = (0.333, 0.000, 0.000) in the calculated cell's axes, and is, by the weights at the k-mesh's own edge, 67% O p and 28% Pb s. Its inverse masses along x, y and z are 0.06, 0.18 and 0.32 per electron mass.
The conduction bottom lies at k = (0.333, 0.333, 0.333) in the calculated cell's axes, and is, by the weights at the k-mesh's own edge, 46% Pb p, 22% O p, 12% O s, 7% Cd s and 3% Si p. Its inverse masses along x, y and z are 0.40, 0.20 and 0.66 per electron mass.
The relaxation and the bands in r²SCAN+rVV10 took 17822 s on 16 CPU cores (AMD EPYC).
In our DFT code, on that code's own k-mesh, r²SCAN without rVV10 gives a gap of 3.87 eV and the hybrid with 29.9% exact exchange 5.99 eV. That share is 1/ε∞, with ε∞ = 3.34 from r²SCAN's linear response for F1-1, since this one's own ε∞ wasn't calculated. Adding the shift gives 5.97 eV.

F3-1, one ordering of polymorph F3, has 60 atoms in the cell that was calculated.
Its relaxation, from the learned potential's structure, with the volume in Å³/atom, the pressure in GPa, the largest force in eV/Å and the energy in meV/atom above the last step's:
13.697 +1.27 0.379 +1.20
13.972 -0.18 0.370 +2.14
13.724 +0.03 0.055 +0.01
13.729 -0.05 0.030 0.00
Relaxed:
P1; a 8.491, b 9.629, c 10.756, α 72.5, β 90.0, γ 79.7
Sr 0.645 0.087 0.422
Sr 0.160 0.082 0.417
Sr 0.483 0.734 0.438
Sr 0.665 0.081 0.930
Cd 0.328 0.420 0.402
Cd 0.834 0.418 0.904
Si 0.125 0.781 0.225
Si 0.910 0.070 0.179
Si 0.682 0.371 0.631
Si 0.787 0.792 0.283
Si 0.902 0.092 0.652
Si 0.022 0.367 0.630
Si 0.627 0.785 0.784
Si 0.416 0.075 0.668
Si 0.176 0.371 0.131
Si 0.290 0.798 0.714
Si 0.405 0.090 0.157
Si 0.517 0.372 0.131
Pb 0.971 0.730 0.589
Pb 0.831 0.432 0.244
Pb 0.973 0.737 0.942
Pb 0.464 0.737 0.078
Pb 0.140 0.085 0.918
Pb 0.345 0.421 0.744
O 0.789 0.682 0.761
O 0.076 0.947 0.250
O 0.753 0.815 0.424
O 0.285 0.965 0.729
O 0.379 0.166 0.517
O 0.140 0.820 0.069
O 0.153 0.351 0.283
O 0.009 0.458 0.049
O 0.162 0.450 0.560
O 0.270 0.816 0.561
O 0.969 0.702 0.274
O 0.836 0.454 0.575
O 0.914 0.018 0.807
O 0.728 0.209 0.601
O 0.873 0.169 0.276
O 0.041 0.348 0.785
O 0.034 0.204 0.605
O 0.923 0.986 0.561
O 0.285 0.680 0.305
O 0.641 0.825 0.918
O 0.156 0.716 0.793
O 0.779 0.960 0.179
O 0.912 0.158 0.027
O 0.582 0.949 0.668
O 0.669 0.344 0.786
O 0.513 0.464 0.555
O 0.653 0.457 0.055
O 0.658 0.706 0.245
O 0.472 0.706 0.774
O 0.329 0.453 0.078
O 0.422 0.010 0.311
O 0.227 0.203 0.114
O 0.425 0.170 0.766
O 0.540 0.356 0.285
O 0.534 0.207 0.110
O 0.429 0.987 0.064
Sr has 6 or 8 O at 2.40–2.76 Å; Cd has 6 O at 2.24–2.50 Å; Si has 4 O at 1.59–1.69 Å; Pb has 4 to 7 O at 2.26–2.83 Å (uncounted ones from 2.73).
By those neighbours, the Sr polyhedra share edges with one another and form isolated groups and chains; no two Cd share an anion; the Si polyhedra share corners with one another and form isolated groups; the Pb polyhedra share corners and edges with one another and form isolated groups and chains. All the bonds between cations and anions together form a three-dimensional network.

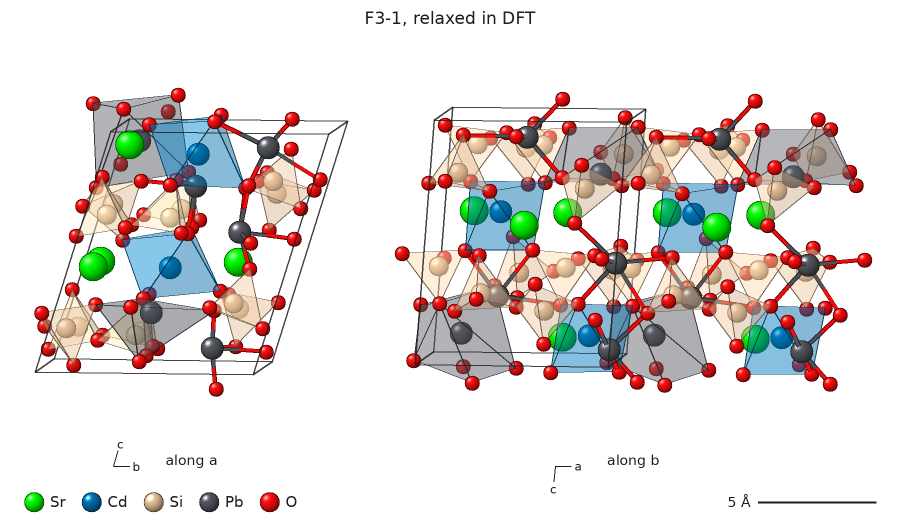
F3-1, relaxed in DFT, seen along a (left) and along b (right), with its conventional cell outlined. Polyhedra are drawn round Cd, Si and Pb where four to nine neighbours enclose it, and the bonds of Sr are left out.

Volume 13.73 Å³/atom. Energy +1.4 meV/atom above DFT's lowest, where the learned potential had +1.3 above its own lowest of these.
On the final k-mesh, 3×3×3, the largest force is 0.029 eV/Å.
The gap is 4.17 eV, and the smallest direct one 4.18 eV.
The valence top lies at k = (0.000, 0.333, 0.333) in the calculated cell's axes, and is, by the weights at the k-mesh's own edge, 64% O p and 29% Pb s. Its inverse masses along x, y and z are 0.04, 0.05 and 0.09 per electron mass.
The conduction bottom lies at k = (0.333, 0.333, 0.333) in the calculated cell's axes, and is, by the weights at the k-mesh's own edge, 47% Pb p, 22% O p, 13% O s, 6% Cd s and 3% Si p. Its inverse masses along x, y and z are 0.25, 0.24 and 0.75 per electron mass.
The relaxation and the bands in r²SCAN+rVV10 took 5323 s on 16 CPU cores (AMD EPYC).
In our DFT code, on that code's own k-mesh, r²SCAN without rVV10 gives a gap of 4.22 eV and the hybrid with 29.9% exact exchange 6.32 eV. That share is 1/ε∞, with ε∞ = 3.34 from r²SCAN's linear response for F1-1, since this one's own ε∞ wasn't calculated. Adding the shift gives 6.27 eV.
The density of states per eV and atom, smeared by 0.1 eV, against the energy in eV from the valence top. An orbital's share counts only what lies in the atoms' spheres. Energies with no states are left out. Columns: total, O p, Si s, Si p, Sr d, Cd d, Pb s, Pb p.
-8.0: 0.57 0.27 0.11 0.03 0.00 0.01 0.02 0.00
-7.8: 0.39 0.19 0.08 0.02 0.00 0.01 0.01 0.00
-7.6: 0.02 0.01 0.00 0.00 0.00 0.00 0.00 0.00
-7.4: 0.01 0.00 0.00 0.00 0.00 0.00 0.00 0.00
-7.2: 0.22 0.06 0.01 0.01 0.00 0.01 0.07 0.00
-7.0: 0.38 0.10 0.01 0.01 0.00 0.03 0.12 0.00
-6.8: 0.32 0.09 0.01 0.01 0.00 0.03 0.09 0.00
-6.6: 0.31 0.08 0.00 0.01 0.00 0.14 0.03 0.00
-6.4: 0.48 0.13 0.00 0.03 0.00 0.24 0.01 0.00
-6.2: 0.77 0.20 0.00 0.05 0.00 0.39 0.02 0.00
-6.0: 0.70 0.17 0.00 0.04 0.00 0.37 0.02 0.00
-5.8: 0.26 0.08 0.01 0.01 0.00 0.10 0.00 0.00
-5.6: 0.31 0.14 0.01 0.02 0.00 0.03 0.00 0.00
-5.4: 0.24 0.11 0.01 0.01 0.00 0.02 0.00 0.00
-5.2: 0.21 0.10 0.01 0.02 0.00 0.01 0.00 0.00
-5.0: 0.37 0.19 0.01 0.03 0.00 0.02 0.00 0.00
-4.8: 0.40 0.21 0.01 0.03 0.00 0.01 0.00 0.00
-4.6: 0.43 0.23 0.01 0.03 0.00 0.01 0.00 0.01
-4.4: 0.45 0.25 0.01 0.04 0.00 0.01 0.00 0.01
-4.2: 0.59 0.33 0.01 0.05 0.00 0.01 0.01 0.01
-4.0: 0.62 0.35 0.01 0.05 0.00 0.01 0.01 0.01
-3.8: 0.55 0.32 0.01 0.04 0.00 0.01 0.01 0.01
-3.6: 0.47 0.27 0.00 0.03 0.00 0.01 0.01 0.01
-3.4: 0.55 0.32 0.00 0.02 0.00 0.01 0.00 0.01
-3.2: 0.60 0.37 0.00 0.02 0.00 0.01 0.00 0.01
-3.0: 0.59 0.37 0.00 0.02 0.00 0.01 0.00 0.01
-2.8: 0.69 0.44 0.00 0.02 0.00 0.01 0.01 0.01
-2.6: 0.71 0.46 0.00 0.02 0.00 0.01 0.01 0.01
-2.4: 0.72 0.47 0.00 0.01 0.01 0.01 0.01 0.01
-2.2: 0.77 0.51 0.00 0.01 0.01 0.01 0.01 0.01
-2.0: 0.89 0.61 0.00 0.01 0.01 0.01 0.01 0.01
-1.8: 0.94 0.65 0.00 0.01 0.01 0.01 0.01 0.01
-1.6: 0.91 0.63 0.00 0.01 0.01 0.01 0.01 0.01
-1.4: 0.85 0.59 0.00 0.00 0.01 0.01 0.01 0.01
-1.2: 0.84 0.59 0.00 0.00 0.01 0.01 0.01 0.01
-1.0: 0.75 0.52 0.00 0.00 0.00 0.01 0.02 0.00
-0.8: 0.46 0.31 0.00 0.00 0.00 0.02 0.02 0.00
-0.6: 0.29 0.18 0.00 0.00 0.00 0.01 0.03 0.00
-0.4: 0.24 0.14 0.00 0.00 0.00 0.00 0.05 0.00
-0.2: 0.24 0.14 0.00 0.00 0.00 0.00 0.05 0.00
0.0: 0.15 0.08 0.00 0.00 0.00 0.00 0.03 0.00
0.2: 0.01 0.01 0.00 0.00 0.00 0.00 0.00 0.00
4.0: 0.01 0.00 0.00 0.00 0.00 0.00 0.00 0.00
4.2: 0.13 0.02 0.00 0.00 0.00 0.00 0.00 0.03
4.4: 0.14 0.02 0.00 0.00 0.00 0.00 0.00 0.03
4.6: 0.12 0.02 0.00 0.00 0.00 0.00 0.00 0.03
4.8: 0.18 0.02 0.00 0.00 0.00 0.00 0.00 0.04
5.0: 0.22 0.03 0.00 0.00 0.00 0.00 0.00 0.05
5.2: 0.18 0.02 0.00 0.00 0.00 0.00 0.00 0.04
5.4: 0.21 0.03 0.00 0.00 0.00 0.00 0.00 0.06
5.6: 0.20 0.03 0.00 0.00 0.00 0.00 0.00 0.06
5.8: 0.29 0.04 0.00 0.00 0.00 0.00 0.00 0.08
6.0: 0.23 0.03 0.00 0.00 0.00 0.00 0.00 0.06
6.2: 0.25 0.04 0.00 0.00 0.00 0.00 0.00 0.07
6.4: 0.30 0.04 0.00 0.00 0.01 0.00 0.00 0.09
6.6: 0.21 0.03 0.00 0.00 0.01 0.00 0.00 0.06
6.8: 0.21 0.03 0.00 0.00 0.01 0.00 0.00 0.05
7.0: 0.25 0.03 0.00 0.00 0.03 0.00 0.00 0.05
7.2: 0.29 0.03 0.00 0.01 0.04 0.00 0.00 0.06
7.4: 0.23 0.03 0.00 0.00 0.04 0.00 0.00 0.04
7.6: 0.22 0.02 0.00 0.00 0.06 0.00 0.00 0.02
7.8: 0.32 0.04 0.00 0.01 0.08 0.00 0.00 0.02
8.0: 0.37 0.04 0.01 0.01 0.10 0.00 0.00 0.02
8.2: 0.38 0.04 0.01 0.01 0.09 0.00 0.00 0.02
8.4: 0.47 0.06 0.01 0.02 0.10 0.00 0.00 0.02
8.6: 0.43 0.05 0.01 0.02 0.09 0.00 0.00 0.02
8.8: 0.44 0.05 0.01 0.02 0.10 0.00 0.00 0.02
9.0: 0.47 0.06 0.01 0.02 0.10 0.00 0.00 0.02
9.2: 0.45 0.05 0.01 0.02 0.09 0.00 0.00 0.02
9.4: 0.45 0.06 0.01 0.02 0.09 0.00 0.00 0.02
9.6: 0.47 0.06 0.01 0.03 0.09 0.00 0.00 0.01
9.8: 0.53 0.07 0.01 0.03 0.10 0.00 0.00 0.02
10.0: 0.56 0.07 0.01 0.03 0.11 0.00 0.00 0.02
10.2: 0.47 0.06 0.01 0.03 0.09 0.00 0.00 0.01
10.4: 0.43 0.06 0.01 0.03 0.08 0.00 0.00 0.01

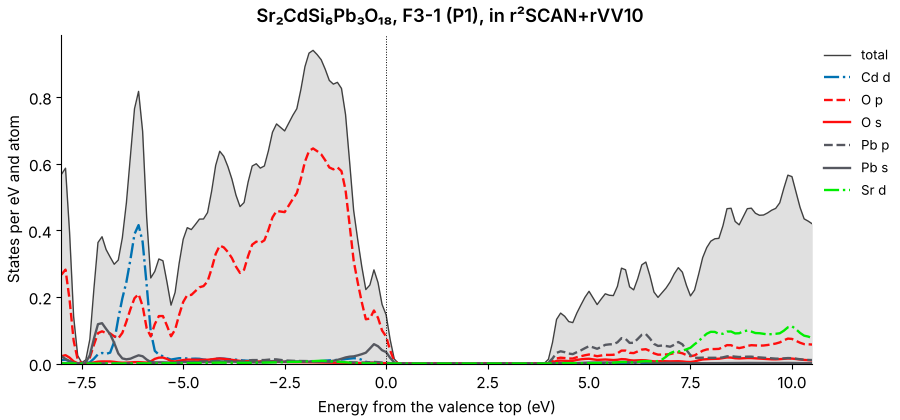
Density of states of F3-1, smeared by 0.1 eV. The gap on the k-mesh is 4.17 eV. The valence top has most weight on O p, and the conduction bottom on Pb p. No bands along a path were calculated for this cell of 60 atoms.
